# Powder patterns and thermal motion: SrNb5Pt3, polymorph F1

DFT here is VASP in r²SCAN+rVV10.

SrNb5Pt3 is treated as an alloy, with no charges.

The phonons here are calculated in the learned interatomic potential that was used for the structure search.

A powder pattern is how a laboratory would recognise the phase. The lines' places follow from the cell by Bragg's law, λ = 2d sin θ, and their strengths from the structure factor F = Σ f·exp(−2π² g·U·g)·exp(2πi g·r), summed over the atoms. Here g is the reciprocal vector of length 1/d, r an atom's place, U its tensor of mean square displacements, and f its scattering strength. For X-rays f starts at the atomic number and falls with sin θ/λ, and for neutrons it's a fixed length, which doesn't grow with the atomic number. Both come from standard tables for neutral, natural atoms. The wavelength is set to λ = 1.5406 Å (copper Kα₁) throughout.

Polymorph F1's values are those of ordering F1-1 (P1, 36 atoms) alone. It stands for 100% of the weight at 300 K, which is its own and that of any other orderings that weren't calculated and are assigned to it. It is periodic, so disorder among the sites isn't included.

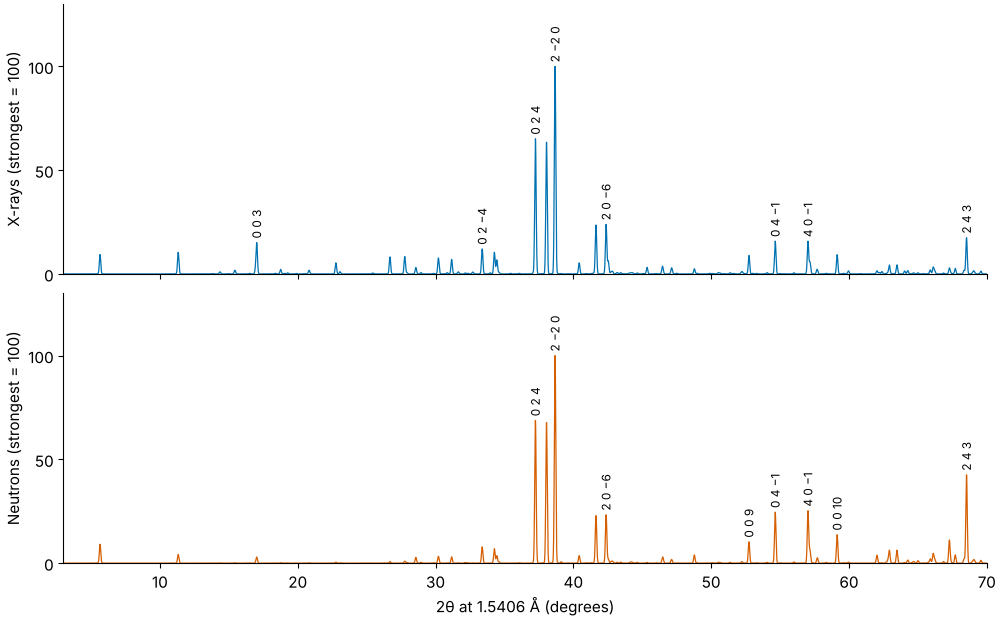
The calculated powder pattern of F1, for X-rays (top) and neutrons (bottom). Lines are given a full width of 0.12°, and some strong peaks are labelled, in the conventional cell of F1, by the reflection that adds the most at their top.

## Polymorph F1

DFT's static cell, in P1, has a = 6.431, b = 6.688 and c = 15.775 Å, with α = 96.1°, β = 95.9° and γ = 90.0°. The thermal strain comes from the learned potential's phonons in twelve strained cells. To first order it is the elastic compliance times Σ E·γ/V, where E is a mode's energy with its zero-point part, γ its Grüneisen tensor and V the volume. At 300 K that gives 0.38%, 0.37% and 0.04% along a, b and c. The cell then has a = 6.455, b = 6.712 and c = 15.782 Å, with α = 96.1°, β = 95.9° and γ = 90.0°, which is 0.8% larger in volume. The fractional coordinates are left as DFT's.

### Thermal motion

An atom of mass m has U = Σ E·e·e*/(m·ω²), averaged over the mesh's wave vectors and summed over the branches, where E is a mode's energy with its zero-point part and e the atom's part of its eigenvector. These come from the learned potential's harmonic phonons, on a mesh of 10×10×4. A finite mesh misses a little of the longest waves' motion. At 300 K the distinct sites have the following, in Å², with B = 8π²U for the mean.

| Element and Wyckoff letter | x | y | z | Least U | Middle | Greatest | Mean U | B |
| --- | --- | --- | --- | --- | --- | --- | --- | --- |
| Sr a | 0.2257 | 0.7232 | 0.8905 | 0.0073 | 0.0081 | 0.0087 | 0.0080 | 0.63 |
| Sr a | 0.7212 | 0.7227 | 0.8903 | 0.0074 | 0.0082 | 0.0092 | 0.0082 | 0.65 |
| Sr a | 0.2231 | 0.2228 | 0.8903 | 0.0074 | 0.0084 | 0.0090 | 0.0083 | 0.65 |
| Sr a | 0.7237 | 0.2233 | 0.8900 | 0.0075 | 0.0085 | 0.0094 | 0.0085 | 0.67 |
| Nb a | 0.8796 | 0.8856 | 0.5418 | 0.0036 | 0.0041 | 0.0043 | 0.0040 | 0.31 |
| Nb a | 0.1631 | 0.6638 | 0.6474 | 0.0046 | 0.0050 | 0.0067 | 0.0054 | 0.43 |
| Nb a | 0.7809 | 0.7838 | 0.1345 | 0.0059 | 0.0062 | 0.0081 | 0.0067 | 0.53 |
| Nb a | 0.0601 | 0.5585 | 0.2361 | 0.0037 | 0.0040 | 0.0041 | 0.0039 | 0.31 |
| Nb a | 0.8219 | 0.8328 | 0.3297 | 0.0045 | 0.0045 | 0.0049 | 0.0046 | 0.37 |
| Nb a | 0.3933 | 0.8856 | 0.5418 | 0.0036 | 0.0041 | 0.0043 | 0.0040 | 0.31 |
| Nb a | 0.6640 | 0.6611 | 0.6527 | 0.0046 | 0.0047 | 0.0058 | 0.0050 | 0.40 |
| Nb a | 0.2882 | 0.7840 | 0.1343 | 0.0059 | 0.0063 | 0.0081 | 0.0068 | 0.53 |
| Nb a | 0.3452 | 0.8328 | 0.3297 | 0.0045 | 0.0045 | 0.0049 | 0.0046 | 0.37 |
| Nb a | 0.6110 | 0.6108 | 0.4400 | 0.0036 | 0.0039 | 0.0040 | 0.0038 | 0.30 |
| Nb a | 0.8880 | 0.3848 | 0.5369 | 0.0040 | 0.0042 | 0.0047 | 0.0043 | 0.34 |
| Nb a | 0.1625 | 0.1604 | 0.6466 | 0.0046 | 0.0050 | 0.0066 | 0.0054 | 0.43 |
| Nb a | 0.7901 | 0.2820 | 0.1263 | 0.0055 | 0.0062 | 0.0066 | 0.0061 | 0.48 |
| Nb a | 0.0601 | 0.0602 | 0.2360 | 0.0037 | 0.0040 | 0.0041 | 0.0039 | 0.31 |
| Nb a | 0.8494 | 0.3352 | 0.3397 | 0.0044 | 0.0046 | 0.0047 | 0.0046 | 0.36 |
| Nb a | 0.3824 | 0.3847 | 0.5370 | 0.0040 | 0.0042 | 0.0047 | 0.0043 | 0.34 |
| Nb a | 0.6642 | 0.1657 | 0.6520 | 0.0045 | 0.0048 | 0.0058 | 0.0050 | 0.40 |
| Nb a | 0.2751 | 0.2818 | 0.1262 | 0.0055 | 0.0062 | 0.0067 | 0.0061 | 0.48 |
| Nb a | 0.3225 | 0.3352 | 0.3397 | 0.0044 | 0.0046 | 0.0046 | 0.0046 | 0.36 |
| Nb a | 0.6110 | 0.1099 | 0.4399 | 0.0036 | 0.0039 | 0.0039 | 0.0038 | 0.30 |
| Pt a | 0.9377 | 0.9356 | 0.7387 | 0.0054 | 0.0081 | 0.0097 | 0.0077 | 0.61 |
| Pt a | 0.0106 | 0.5248 | 0.0390 | 0.0058 | 0.0090 | 0.0124 | 0.0090 | 0.71 |
| Pt a | 0.1111 | 0.6411 | 0.4402 | 0.0045 | 0.0049 | 0.0057 | 0.0050 | 0.40 |
| Pt a | 0.4338 | 0.9368 | 0.7389 | 0.0053 | 0.0081 | 0.0097 | 0.0077 | 0.61 |
| Pt a | 0.5114 | 0.5081 | 0.0411 | 0.0064 | 0.0085 | 0.0106 | 0.0085 | 0.67 |
| Pt a | 0.5601 | 0.5230 | 0.2365 | 0.0048 | 0.0055 | 0.0066 | 0.0056 | 0.45 |
| Pt a | 0.9430 | 0.4343 | 0.7378 | 0.0056 | 0.0080 | 0.0092 | 0.0076 | 0.60 |
| Pt a | 0.0099 | 0.9955 | 0.0391 | 0.0059 | 0.0090 | 0.0124 | 0.0091 | 0.72 |
| Pt a | 0.1111 | 0.0795 | 0.4402 | 0.0045 | 0.0049 | 0.0057 | 0.0050 | 0.40 |
| Pt a | 0.4282 | 0.4330 | 0.7380 | 0.0055 | 0.0080 | 0.0091 | 0.0076 | 0.60 |
| Pt a | 0.5118 | 0.0131 | 0.0412 | 0.0064 | 0.0086 | 0.0106 | 0.0085 | 0.67 |
| Pt a | 0.5602 | 0.0958 | 0.2365 | 0.0048 | 0.0056 | 0.0066 | 0.0056 | 0.45 |

| T (K) | Mean U of Sr | Mean U of Nb | Mean U of Pt |
| --- | --- | --- | --- |
| 0 | 0.0018 | 0.0012 | 0.0011 |
| 100 | 0.0031 | 0.0020 | 0.0026 |
| 200 | 0.0056 | 0.0034 | 0.0049 |
| 300 | 0.0083 | 0.0049 | 0.0073 |
| 400 | 0.0109 | 0.0064 | 0.0096 |
| 600 | 0.0163 | 0.0095 | 0.0144 |
| 900 | 0.0243 | 0.0142 | 0.0216 |

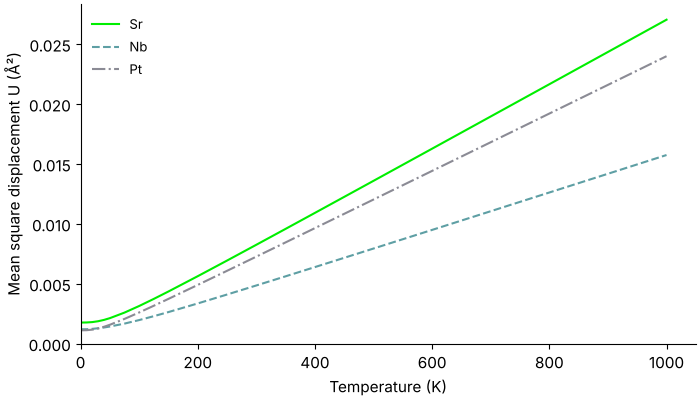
The harmonic mean square displacement along one direction in F1, averaged over directions and over each element's atoms. What remains at 0 K is zero-point motion.

### The strongest X-ray line, worked through

For 2 −2 0, d = 2.3264 Å, so 2θ = 38.67° and sin θ/λ = 0.2149 per Å. Each element's sum is over its atoms in the calculated cell of 36, and holds their phases and thermal factors.

| Element | f (electrons) | Sum, real part | Imaginary part |
| --- | --- | --- | --- |
| Sr | 29.36 | 3.878 | 0.022 |
| Nb | 31.55 | 19.588 | 0.171 |
| Pt | 65.07 | 11.270 | 0.098 |

Adding f times each sum gives |F| = 1465.3 electrons. The line's strength is |F|² times the number of equivalent reflections, 2, times the Lorentz and polarisation factor (1 + cos²2θ)/(sin²θ·cos θ) = 15.6. Neutrons have the same form without the factor 1 + cos²2θ.

### Lines

From 2θ = 3.1° to 70°, 113 distinct reflections reach 1% of the strongest for X-rays or for neutrons. Reflections that overlap are listed apart.

| h k l | d (Å) | 2θ (°) | Equivalents | X-ray F (electrons) | X-ray strength (strongest = 100) | Neutron F (fm) | Neutron strength (strongest = 100) |
| --- | --- | --- | --- | --- | --- | --- | --- |
| 0 0 1 | 15.6092 | 5.66 | 2 | 87.6 | 18.8 | 17.9 | 18.2 |
| 0 0 2 | 7.8046 | 11.33 | 2 | 185.7 | 20.9 | 24.2 | 8.3 |
| 1 0 −1 | 6.1653 | 14.35 | 2 | 73.8 | 2.0 | 5.3 | 0.3 |
| 1 0 1 | 5.7341 | 15.44 | 2 | 106.1 | 3.6 | 7.4 | 0.4 |
| 1 0 −2 | 5.2293 | 16.94 | 2 | 126.8 | 4.3 | 8.7 | 0.5 |
| 0 0 3 | 5.2031 | 17.03 | 2 | 332.3 | 29.2 | 30.2 | 5.8 |
| 1 0 2 | 4.7256 | 18.76 | 2 | 142.9 | 4.4 | 10.1 | 0.5 |
| 1 0 −3 | 4.2626 | 20.82 | 2 | 143.5 | 3.6 | 10.2 | 0.4 |
| 0 0 4 | 3.9023 | 22.77 | 2 | 270.1 | 10.6 | 16.0 | 0.9 |
| 1 0 3 | 3.8532 | 23.06 | 2 | 122.5 | 2.1 | 8.4 | 0.2 |
| 0 2 −1 | 3.3370 | 26.69 | 2 | 281.1 | 8.2 | 17.0 | 0.8 |
| 0 2 0 | 3.3370 | 26.69 | 2 | 281.3 | 8.2 | 17.0 | 0.8 |
| 2 0 −1 | 3.2104 | 27.77 | 2 | 296.2 | 8.4 | 19.3 | 0.9 |
| 2 0 0 | 3.2104 | 27.77 | 2 | 296.5 | 8.4 | 19.4 | 0.9 |
| 0 0 5 | 3.1218 | 28.57 | 2 | 263.3 | 6.2 | 48.8 | 5.6 |
| 0 2 −3 | 2.9563 | 30.21 | 2 | 310.1 | 7.7 | 39.5 | 3.3 |
| 0 2 2 | 2.9561 | 30.21 | 2 | 309.9 | 7.7 | 39.5 | 3.3 |
| 2 0 −3 | 2.8671 | 31.17 | 2 | 307.2 | 7.0 | 39.3 | 3.1 |
| 2 0 2 | 2.8670 | 31.17 | 2 | 305.9 | 7.0 | 39.1 | 3.0 |
| 1 −2 2 | 2.8246 | 31.65 | 2 | 119.2 | 1.0 | 8.9 | 0.2 |
| 1 2 1 | 2.8245 | 31.65 | 2 | 118.4 | 1.0 | 8.8 | 0.1 |
| 0 2 −4 | 2.6818 | 33.39 | 2 | 425.3 | 11.6 | 65.7 | 7.5 |
| 0 2 3 | 2.6816 | 33.39 | 2 | 425.0 | 11.6 | 65.6 | 7.5 |
| 2 0 −4 | 2.6147 | 34.27 | 2 | 414.0 | 10.4 | 64.5 | 6.9 |
| 2 0 3 | 2.6146 | 34.27 | 2 | 414.5 | 10.4 | 64.5 | 6.9 |
| 0 0 6 | 2.6015 | 34.45 | 2 | 473.7 | 13.5 | 66.0 | 7.2 |
| 0 2 −5 | 2.4121 | 37.25 | 2 | 1135.3 | 65.2 | 219.3 | 68.8 |
| 0 2 4 | 2.4119 | 37.25 | 2 | 1135.5 | 65.2 | 219.4 | 68.8 |
| 2 0 −5 | 2.3629 | 38.05 | 2 | 1147.5 | 63.6 | 222.0 | 67.8 |
| 2 0 4 | 2.3628 | 38.05 | 2 | 1148.4 | 63.7 | 222.1 | 67.8 |
| 2 −2 0 | 2.3264 | 38.67 | 2 | 1465.3 | 100.0 | 273.6 | 100.0 |
| 2 2 −1 | 2.3264 | 38.67 | 2 | 1464.8 | 99.9 | 273.5 | 99.9 |
| 0 0 7 | 2.2299 | 40.42 | 2 | 405.2 | 6.9 | 59.7 | 4.4 |
| 0 2 −6 | 2.1672 | 41.64 | 2 | 769.3 | 23.4 | 139.5 | 22.8 |
| 0 2 5 | 2.1671 | 41.64 | 2 | 769.3 | 23.4 | 139.4 | 22.8 |
| 2 0 −6 | 2.1313 | 42.38 | 2 | 783.8 | 23.3 | 142.1 | 22.9 |
| 2 0 5 | 2.1312 | 42.38 | 2 | 783.0 | 23.3 | 141.9 | 22.9 |
| 0 3 −3 | 2.1295 | 42.41 | 2 | 196.1 | 1.5 | 31.4 | 1.1 |
| 2 2 −4 | 2.1238 | 42.53 | 2 | 281.0 | 3.0 | 29.2 | 1.0 |
| 2 −2 3 | 2.1238 | 42.53 | 2 | 281.4 | 3.0 | 29.3 | 1.0 |
| −2 2 3 | 2.1237 | 42.53 | 2 | 281.5 | 3.0 | 29.3 | 1.0 |
| 2 2 2 | 2.1237 | 42.53 | 2 | 281.4 | 3.0 | 29.3 | 1.0 |
| 1 3 −1 | 2.1141 | 42.74 | 2 | 215.0 | 1.7 | 34.4 | 1.3 |
| 1 −3 1 | 2.1093 | 42.84 | 2 | 180.8 | 1.2 | 28.7 | 0.9 |
| 1 −3 0 | 2.1093 | 42.84 | 2 | 181.5 | 1.2 | 28.8 | 0.9 |
| 0 3 2 | 2.0816 | 43.44 | 2 | 186.4 | 1.2 | 30.2 | 1.0 |
| 2 2 −5 | 1.9983 | 45.35 | 2 | 220.9 | 1.6 | 13.1 | 0.2 |
| 2 −2 4 | 1.9982 | 45.35 | 2 | 221.7 | 1.6 | 13.2 | 0.2 |
| −2 2 4 | 1.9982 | 45.35 | 2 | 220.9 | 1.6 | 13.2 | 0.2 |
| 2 2 3 | 1.9982 | 45.35 | 2 | 221.1 | 1.6 | 13.2 | 0.2 |
| 0 2 −7 | 1.9530 | 46.46 | 2 | 316.2 | 3.1 | 42.7 | 1.8 |
| 0 2 6 | 1.9529 | 46.46 | 2 | 316.2 | 3.1 | 42.7 | 1.8 |
| 0 0 8 | 1.9511 | 46.51 | 2 | 246.9 | 1.9 | 56.7 | 3.1 |
| 2 0 −7 | 1.9266 | 47.13 | 2 | 309.9 | 2.9 | 42.0 | 1.7 |
| 2 0 6 | 1.9266 | 47.13 | 2 | 309.4 | 2.9 | 41.9 | 1.7 |
| 2 2 −6 | 1.8654 | 48.78 | 2 | 213.0 | 1.3 | 47.1 | 2.0 |
| 2 −2 5 | 1.8654 | 48.78 | 2 | 212.7 | 1.3 | 47.1 | 2.0 |
| −2 2 5 | 1.8654 | 48.78 | 2 | 212.9 | 1.3 | 47.1 | 2.0 |
| 2 2 4 | 1.8653 | 48.78 | 2 | 212.4 | 1.2 | 47.0 | 2.0 |
| 0 0 9 | 1.7344 | 52.74 | 2 | 377.4 | 3.3 | 104.5 | 8.5 |
| 2 2 −7 | 1.7342 | 52.74 | 2 | 397.9 | 3.7 | 62.2 | 3.0 |
| 2 −2 6 | 1.7342 | 52.74 | 2 | 397.5 | 3.7 | 62.1 | 3.0 |
| −2 2 6 | 1.7341 | 52.74 | 2 | 398.6 | 3.7 | 62.3 | 3.0 |
| 2 2 5 | 1.7341 | 52.75 | 2 | 397.7 | 3.7 | 62.1 | 3.0 |
| 0 4 −1 | 1.6781 | 54.65 | 2 | 1217.6 | 31.6 | 258.0 | 49.1 |
| 4 0 −1 | 1.6137 | 57.02 | 2 | 1268.2 | 31.2 | 268.8 | 49.9 |
| 0 2 −9 | 1.6110 | 57.13 | 2 | 237.5 | 1.1 | 56.4 | 2.2 |
| 0 2 8 | 1.6110 | 57.13 | 2 | 237.7 | 1.1 | 56.5 | 2.2 |
| 2 2 −8 | 1.6098 | 57.17 | 2 | 353.3 | 2.4 | 57.5 | 2.3 |
| 2 −2 7 | 1.6098 | 57.18 | 2 | 353.5 | 2.4 | 57.5 | 2.3 |
| −2 2 7 | 1.6098 | 57.18 | 2 | 353.0 | 2.4 | 57.5 | 2.3 |
| 2 2 6 | 1.6097 | 57.18 | 2 | 352.8 | 2.4 | 57.4 | 2.3 |
| 0 4 −4 | 1.5971 | 57.67 | 2 | 260.0 | 1.3 | 30.0 | 0.6 |
| 0 4 2 | 1.5971 | 57.67 | 2 | 260.4 | 1.3 | 30.1 | 0.6 |
| 2 0 −9 | 1.5961 | 57.71 | 2 | 234.4 | 1.0 | 55.7 | 2.1 |
| 2 0 8 | 1.5961 | 57.71 | 2 | 233.7 | 1.0 | 55.6 | 2.1 |
| 0 0 10 | 1.5609 | 59.14 | 2 | 1021.9 | 18.6 | 205.0 | 27.4 |
| 2 2 −9 | 1.4950 | 62.03 | 2 | 217.4 | 0.8 | 55.7 | 1.9 |
| 2 −2 8 | 1.4950 | 62.03 | 2 | 218.5 | 0.8 | 55.9 | 1.9 |
| −2 2 8 | 1.4949 | 62.03 | 2 | 217.3 | 0.8 | 55.7 | 1.9 |
| 2 2 7 | 1.4949 | 62.03 | 2 | 218.2 | 0.8 | 55.8 | 1.9 |
| 0 4 −6 | 1.4781 | 62.82 | 2 | 170.5 | 0.5 | 46.0 | 1.3 |
| 0 4 4 | 1.4781 | 62.82 | 2 | 170.3 | 0.5 | 46.0 | 1.3 |
| 0 2 −10 | 1.4757 | 62.93 | 2 | 525.8 | 4.3 | 101.8 | 6.2 |
| 0 2 9 | 1.4757 | 62.93 | 2 | 525.5 | 4.3 | 101.7 | 6.2 |
| 2 0 −10 | 1.4643 | 63.48 | 2 | 531.2 | 4.3 | 102.7 | 6.2 |
| 2 0 9 | 1.4642 | 63.48 | 2 | 531.2 | 4.3 | 102.7 | 6.2 |
| 4 0 −6 | 1.4336 | 65.00 | 2 | 198.4 | 0.6 | 46.5 | 1.2 |
| 4 0 4 | 1.4335 | 65.01 | 2 | 197.8 | 0.6 | 46.4 | 1.2 |
| 2 4 −5 | 1.4123 | 66.11 | 2 | 337.7 | 1.6 | 64.1 | 2.3 |
| 2 −4 4 | 1.4123 | 66.11 | 2 | 338.5 | 1.6 | 64.2 | 2.3 |
| −2 4 3 | 1.4123 | 66.11 | 2 | 337.8 | 1.6 | 64.1 | 2.3 |
| 2 4 2 | 1.4122 | 66.11 | 2 | 337.5 | 1.6 | 64.0 | 2.3 |
| 0 4 −7 | 1.4102 | 66.22 | 2 | 327.9 | 1.5 | 55.7 | 1.7 |
| 0 4 5 | 1.4102 | 66.22 | 2 | 328.5 | 1.5 | 55.8 | 1.7 |
| 2 2 −10 | 1.3905 | 67.28 | 2 | 320.9 | 1.4 | 100.4 | 5.5 |
| 2 −2 9 | 1.3905 | 67.28 | 2 | 321.3 | 1.4 | 100.5 | 5.5 |
| −2 2 9 | 1.3905 | 67.28 | 2 | 321.1 | 1.4 | 100.5 | 5.5 |
| 2 2 8 | 1.3904 | 67.28 | 2 | 321.8 | 1.4 | 100.6 | 5.5 |
| 4 2 −5 | 1.3827 | 67.71 | 2 | 314.9 | 1.3 | 60.8 | 2.0 |
| −4 2 4 | 1.3827 | 67.71 | 2 | 315.1 | 1.3 | 60.8 | 2.0 |
| 4 −2 3 | 1.3827 | 67.71 | 2 | 316.0 | 1.3 | 61.0 | 2.0 |
| 4 2 2 | 1.3827 | 67.71 | 2 | 315.2 | 1.3 | 60.8 | 2.0 |
| 4 0 −7 | 1.3714 | 68.35 | 2 | 362.8 | 1.7 | 62.0 | 2.0 |
| 4 0 5 | 1.3713 | 68.35 | 2 | 361.7 | 1.7 | 61.8 | 2.0 |
| 2 4 −6 | 1.3682 | 68.53 | 2 | 820.3 | 8.7 | 200.7 | 21.2 |
| 2 −4 5 | 1.3682 | 68.53 | 2 | 821.3 | 8.7 | 200.9 | 21.3 |
| −2 4 4 | 1.3682 | 68.53 | 2 | 820.9 | 8.7 | 200.8 | 21.3 |
| 2 4 3 | 1.3681 | 68.53 | 2 | 821.1 | 8.7 | 200.8 | 21.3 |
| 0 2 −11 | 1.3592 | 69.04 | 2 | 319.1 | 1.3 | 49.7 | 1.3 |
| 0 2 10 | 1.3592 | 69.05 | 2 | 319.4 | 1.3 | 49.7 | 1.3 |
| 2 0 −11 | 1.3503 | 69.57 | 2 | 329.1 | 1.4 | 51.3 | 1.4 |
| 2 0 10 | 1.3502 | 69.57 | 2 | 329.0 | 1.4 | 51.3 | 1.4 |

## Limits

Texture, absorption, anomalous scattering and diffuse scattering are left out. Each ordering is periodic, so lines that come only from its order would be weaker, broader or absent in a disordered sample.
